# Raman spectra of a single crystal: Zn4HI7, polymorph S24

The nominal charges in Zn4HI7 are Zn +2, H -1 and I -1.

The modes are from r²SCAN+rVV10, and the response to a field from r²SCAN, in our DFT code.

A single crystal shows a mode's Raman tensor entry by entry. With the laser polarised along i and the analyser along j, a line's area goes as the square of the entry ij, summed over a degenerate mode's partners, times (ν₀ − ν)⁴ (n + 1)/ν, as in a powder. So turning the crystal sorts the lines by symmetry. The tensors are those calculated for the Raman spectrum, in the Cartesian axes of the relaxed cell, and are printed in its log.

The largest area is that of the mode at 64 cm⁻¹ (Ag) in the geometry xz, where the squared entry is 2.1869 Å⁴/amu. With that as 100, at 532 nm and 300 K, the areas are:

| cm⁻¹ | Symmetry | xx | yy | zz | yz | xz | xy |
| --- | --- | --- | --- | --- | --- | --- | --- |
| 20.4 | Bg | 0.0 | 0.0 | 0.0 | 0.2 | 0.0 | 1.1 |
| 22.3 | Ag | 0.1 | 0.0 | 0.3 | 0.0 | 3.5 | 0.0 |
| 23.3 | Bg | 0.0 | 0.0 | 0.0 | 20.2 | 0.0 | 0.4 |
| 30.7 | Ag | 4.1 | 1.0 | 11.1 | 0.0 | 1.6 | 0.0 |
| 32.8 | Bg | 0.0 | 0.0 | 0.0 | 4.3 | 0.0 | 1.9 |
| 35.6 | Bg | 0.0 | 0.0 | 0.0 | 11.0 | 0.0 | 14.9 |
| 36.2 | Ag | 35.8 | 3.2 | 6.3 | 0.0 | 1.8 | 0.0 |
| 42.2 | Bg | 0.0 | 0.0 | 0.0 | 0.1 | 0.0 | 2.6 |
| 43.7 | Ag | 62.6 | 15.9 | 0.2 | 0.0 | 6.2 | 0.0 |
| 50.8 | Bg | 0.0 | 0.0 | 0.0 | 4.0 | 0.0 | 16.9 |
| 51.5 | Ag | 0.0 | 0.2 | 58.7 | 0.0 | 24.2 | 0.0 |
| 54.7 | Bg | 0.0 | 0.0 | 0.0 | 51.3 | 0.0 | 0.3 |
| 55.3 | Ag | 5.1 | 6.6 | 0.2 | 0.0 | 0.1 | 0.0 |
| 64.4 | Ag | 1.2 | 3.5 | 95.1 | 0.0 | 100.0 | 0.0 |
| 64.6 | Bg | 0.0 | 0.0 | 0.0 | 26.2 | 0.0 | 0.9 |
| 65.3 | Bg | 0.0 | 0.0 | 0.0 | 1.9 | 0.0 | 1.0 |
| 73.2 | Bg | 0.0 | 0.0 | 0.0 | 0.4 | 0.0 | 13.2 |
| 77.3 | Ag | 16.0 | 0.5 | 17.3 | 0.0 | 9.2 | 0.0 |
| 89.0 | Ag | 54.6 | 42.5 | 38.4 | 0.0 | 2.6 | 0.0 |
| 131.7 | Bg | 0.0 | 0.0 | 0.0 | 0.6 | 0.0 | 10.5 |
| 131.8 | Ag | 62.9 | 56.0 | 76.5 | 0.0 | 5.4 | 0.0 |
| 142.7 | Bg | 0.0 | 0.0 | 0.0 | 0.0 | 0.0 | 0.1 |
| 156.4 | Ag | 0.0 | 0.1 | 0.0 | 0.0 | 0.1 | 0.0 |
| 156.6 | Bg | 0.0 | 0.0 | 0.0 | 0.0 | 0.0 | 0.1 |
| 163.9 | Ag | 3.9 | 1.9 | 2.6 | 0.0 | 0.2 | 0.0 |
| 169.0 | Bg | 0.0 | 0.0 | 0.0 | 0.2 | 0.0 | 0.0 |
| 170.1 | Ag | 23.1 | 10.4 | 16.3 | 0.0 | 0.0 | 0.0 |
| 176.3 | Bg | 0.0 | 0.0 | 0.0 | 0.0 | 0.0 | 0.6 |
| 180.5 | Ag | 0.3 | 1.2 | 2.3 | 0.0 | 0.4 | 0.0 |
| 186.9 | Bg | 0.0 | 0.0 | 0.0 | 0.0 | 0.0 | 0.1 |
| 191.3 | Ag | 6.1 | 0.7 | 0.1 | 0.0 | 2.1 | 0.0 |
| 195.8 | Bg | 0.0 | 0.0 | 0.0 | 0.0 | 0.0 | 2.8 |
| 196.3 | Ag | 0.4 | 0.9 | 7.4 | 0.0 | 0.0 | 0.0 |
| 467.2 | Bg | 0.0 | 0.0 | 0.0 | 0.3 | 0.0 | 0.1 |
| 812.9 | Ag | 7.7 | 3.1 | 5.3 | 0.0 | 1.4 | 0.0 |
| 1756.2 | Bg | 0.0 | 0.0 | 0.0 | 2.6 | 0.0 | 2.9 |

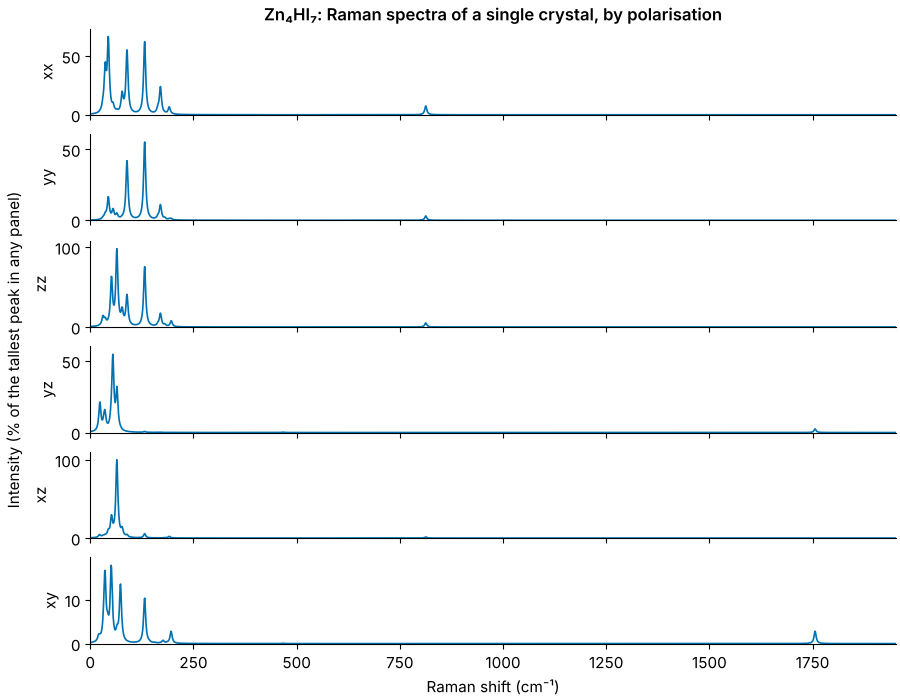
The Raman spectra of a single crystal of polymorph S24 of Zn4HI7 at 532 nm and 300 K, with resonance left out. Each panel's two letters are the Cartesian axes along which the incoming and the scattered light are polarised, and each has its own scale. Lines are drawn 6 cm⁻¹ wide.
